# Raman spectra of a single crystal: Sr2CdSi6Pb3O18, polymorph F1

The nominal charges in Sr2CdSi6Pb3O18 are Sr +2, Cd +2, Si +4, Pb +2 and O -2.

## Ordering F1-1 (P-1)

It stands for 58% of the polymorph at 300 K. Its modes are its own, so what follows isn't averaged with other orderings.

The modes are from r²SCAN+rVV10, and the response to a field from r²SCAN, in our DFT code.

A single crystal shows a mode's Raman tensor entry by entry. With the laser polarised along i and the analyser along j, a line's area goes as the square of the entry ij, summed over a degenerate mode's partners, times (ν₀ − ν)⁴ (n + 1)/ν, as in a powder. The tensors are those calculated for the Raman spectrum, in the Cartesian axes of the relaxed cell, and are printed in its log.

The largest area is that of the mode at 91 cm⁻¹ (Ag) in the geometry yy, where the squared entry is 0.5098 Å⁴/amu. With that as 100, at 532 nm and 300 K, the areas are:

| cm⁻¹ | Symmetry | xx | yy | zz | yz | xz | xy |
| --- | --- | --- | --- | --- | --- | --- | --- |
| 43.9 | Ag | 9.5 | 0.1 | 11.1 | 0.5 | 0.4 | 0.0 |
| 48.6 | Ag | 13.5 | 3.5 | 39.1 | 0.8 | 0.2 | 0.1 |
| 53.5 | Ag | 11.1 | 14.2 | 9.5 | 0.8 | 1.4 | 1.6 |
| 56.6 | Ag | 7.3 | 1.0 | 0.2 | 0.3 | 0.5 | 0.1 |
| 62.5 | Ag | 0.7 | 10.8 | 1.8 | 0.0 | 0.7 | 5.0 |
| 67.6 | Ag | 43.3 | 16.1 | 2.7 | 0.6 | 0.8 | 0.7 |
| 71.4 | Ag | 0.4 | 4.5 | 0.0 | 0.5 | 4.6 | 6.4 |
| 74.3 | Ag | 0.0 | 0.1 | 3.9 | 0.2 | 0.1 | 1.4 |
| 79.2 | Ag | 0.1 | 72.3 | 3.7 | 0.1 | 0.2 | 2.3 |
| 88.1 | Ag | 2.3 | 1.5 | 2.3 | 0.2 | 0.0 | 0.1 |
| 91.3 | Ag | 3.3 | 100.0 | 0.4 | 2.3 | 1.1 | 3.3 |
| 100.7 | Ag | 15.7 | 20.4 | 21.3 | 0.1 | 1.0 | 1.4 |
| 104.6 | Ag | 4.2 | 10.9 | 0.2 | 2.9 | 0.3 | 1.1 |
| 112.1 | Ag | 3.5 | 18.2 | 72.3 | 13.4 | 1.2 | 0.8 |
| 113.9 | Ag | 2.0 | 0.0 | 3.1 | 0.0 | 3.7 | 2.4 |
| 122.0 | Ag | 4.0 | 1.6 | 10.4 | 0.1 | 4.2 | 0.0 |
| 129.6 | Ag | 1.3 | 5.8 | 1.3 | 1.0 | 0.6 | 0.3 |
| 131.1 | Ag | 2.6 | 18.3 | 0.4 | 2.5 | 5.5 | 0.3 |
| 136.2 | Ag | 1.2 | 1.6 | 0.0 | 0.1 | 0.0 | 0.6 |
| 141.6 | Ag | 0.0 | 0.1 | 0.0 | 0.3 | 0.9 | 2.4 |
| 152.7 | Ag | 3.3 | 0.0 | 0.1 | 1.4 | 0.4 | 0.3 |
| 160.8 | Ag | 23.0 | 38.9 | 0.1 | 0.2 | 0.0 | 0.0 |
| 163.2 | Ag | 0.2 | 3.7 | 0.1 | 1.8 | 0.6 | 0.6 |
| 172.3 | Ag | 0.6 | 7.1 | 26.4 | 0.9 | 1.6 | 0.1 |
| 173.1 | Ag | 0.6 | 0.0 | 5.0 | 0.2 | 0.9 | 1.4 |
| 178.4 | Ag | 0.1 | 0.2 | 2.9 | 0.1 | 2.9 | 0.2 |
| 185.0 | Ag | 0.7 | 0.1 | 0.0 | 1.9 | 0.5 | 0.6 |
| 197.5 | Ag | 2.4 | 0.9 | 0.1 | 0.0 | 0.1 | 0.4 |
| 205.5 | Ag | 0.4 | 1.2 | 0.2 | 0.0 | 0.0 | 1.8 |
| 208.2 | Ag | 17.2 | 13.3 | 1.1 | 0.5 | 0.0 | 1.7 |
| 213.0 | Ag | 0.0 | 3.8 | 1.4 | 0.3 | 0.1 | 1.0 |
| 225.6 | Ag | 12.6 | 7.3 | 1.9 | 0.6 | 0.7 | 1.0 |
| 229.5 | Ag | 61.7 | 22.0 | 10.5 | 4.4 | 0.2 | 0.3 |
| 235.9 | Ag | 0.0 | 1.5 | 4.4 | 0.3 | 2.6 | 8.2 |
| 242.4 | Ag | 1.6 | 2.7 | 0.7 | 0.0 | 0.4 | 0.0 |
| 252.1 | Ag | 16.6 | 3.0 | 5.9 | 0.6 | 0.2 | 1.3 |
| 282.1 | Ag | 1.0 | 1.0 | 0.1 | 1.3 | 0.2 | 1.0 |
| 283.4 | Ag | 4.2 | 1.3 | 2.6 | 0.3 | 3.9 | 1.2 |
| 289.1 | Ag | 1.3 | 3.3 | 0.3 | 0.0 | 0.0 | 2.0 |
| 290.5 | Ag | 6.7 | 11.2 | 0.1 | 0.7 | 4.8 | 0.0 |
| 302.5 | Ag | 0.1 | 6.3 | 1.2 | 1.8 | 1.9 | 0.4 |
| 306.1 | Ag | 1.1 | 0.0 | 1.4 | 1.3 | 3.2 | 0.0 |
| 309.0 | Ag | 0.0 | 3.5 | 0.4 | 1.4 | 2.9 | 0.3 |
| 317.6 | Ag | 0.0 | 1.0 | 0.8 | 0.1 | 1.2 | 0.1 |
| 325.7 | Ag | 0.0 | 5.8 | 0.1 | 4.8 | 1.2 | 2.5 |
| 332.8 | Ag | 0.1 | 1.4 | 0.0 | 1.8 | 0.3 | 1.4 |
| 359.7 | Ag | 0.0 | 0.2 | 0.3 | 0.1 | 2.2 | 0.0 |
| 376.1 | Ag | 3.2 | 0.9 | 0.7 | 0.3 | 0.0 | 0.1 |
| 380.7 | Ag | 2.1 | 0.4 | 0.4 | 1.7 | 0.1 | 0.0 |
| 384.2 | Ag | 1.6 | 1.1 | 0.0 | 0.1 | 0.1 | 0.2 |
| 399.6 | Ag | 0.2 | 0.0 | 0.1 | 0.1 | 0.0 | 0.3 |
| 418.4 | Ag | 5.0 | 2.7 | 0.1 | 3.3 | 0.0 | 0.0 |
| 426.9 | Ag | 0.1 | 4.0 | 0.2 | 1.2 | 0.0 | 0.0 |
| 432.7 | Ag | 1.6 | 1.6 | 0.7 | 0.8 | 0.0 | 0.0 |
| 448.1 | Ag | 1.1 | 0.8 | 0.4 | 0.5 | 0.3 | 0.0 |
| 449.0 | Ag | 0.1 | 0.1 | 0.0 | 0.2 | 0.0 | 0.1 |
| 462.0 | Ag | 1.3 | 2.0 | 0.0 | 0.0 | 0.0 | 0.0 |
| 463.6 | Ag | 0.6 | 1.0 | 0.4 | 0.5 | 0.2 | 0.3 |
| 471.2 | Ag | 0.1 | 0.0 | 0.0 | 0.1 | 3.4 | 2.1 |
| 481.4 | Ag | 1.0 | 0.5 | 0.0 | 0.2 | 0.0 | 0.0 |
| 481.8 | Ag | 3.9 | 0.5 | 2.4 | 1.1 | 0.2 | 0.0 |
| 487.9 | Ag | 1.3 | 1.8 | 0.1 | 0.1 | 0.0 | 0.0 |
| 494.7 | Ag | 0.4 | 0.0 | 0.2 | 0.1 | 0.1 | 0.2 |
| 497.2 | Ag | 0.7 | 0.7 | 0.1 | 0.1 | 0.0 | 0.2 |
| 568.8 | Ag | 0.5 | 2.4 | 0.5 | 0.0 | 0.0 | 0.2 |
| 576.8 | Ag | 0.4 | 0.5 | 0.2 | 0.0 | 0.0 | 0.1 |
| 648.0 | Ag | 35.9 | 71.4 | 26.1 | 0.7 | 0.0 | 0.1 |
| 653.2 | Ag | 8.9 | 13.5 | 3.1 | 0.3 | 0.2 | 0.9 |
| 726.4 | Ag | 1.4 | 1.7 | 0.4 | 0.1 | 0.0 | 0.1 |
| 732.3 | Ag | 0.1 | 3.0 | 0.3 | 0.0 | 1.8 | 0.6 |
| 743.0 | Ag | 3.9 | 0.6 | 0.4 | 0.3 | 0.1 | 0.7 |
| 747.3 | Ag | 4.2 | 0.2 | 0.3 | 0.4 | 0.1 | 0.0 |
| 861.5 | Ag | 0.7 | 0.6 | 0.1 | 0.0 | 0.0 | 0.0 |
| 869.9 | Ag | 0.1 | 0.7 | 0.1 | 0.0 | 0.1 | 0.2 |
| 905.2 | Ag | 0.4 | 2.0 | 0.0 | 0.2 | 0.9 | 0.1 |
| 908.1 | Ag | 0.9 | 0.6 | 0.1 | 0.3 | 0.1 | 1.7 |
| 912.3 | Ag | 1.8 | 0.5 | 0.9 | 0.4 | 0.0 | 0.1 |
| 917.2 | Ag | 1.3 | 0.0 | 0.4 | 0.6 | 0.0 | 0.1 |
| 932.4 | Ag | 0.2 | 0.0 | 0.0 | 0.3 | 2.2 | 1.4 |
| 942.4 | Ag | 0.0 | 4.2 | 0.5 | 0.1 | 0.0 | 0.2 |
| 945.7 | Ag | 1.7 | 2.3 | 0.3 | 0.6 | 0.8 | 0.1 |
| 950.0 | Ag | 12.5 | 3.8 | 0.8 | 0.0 | 0.1 | 0.1 |
| 950.7 | Ag | 6.0 | 0.3 | 0.1 | 1.9 | 0.2 | 0.0 |
| 956.4 | Ag | 8.5 | 34.3 | 5.8 | 0.2 | 1.3 | 0.2 |
| 964.5 | Ag | 0.0 | 0.9 | 1.5 | 2.4 | 4.3 | 0.0 |
| 967.6 | Ag | 7.2 | 7.2 | 1.4 | 0.9 | 0.3 | 0.0 |
| 986.2 | Ag | 7.3 | 0.4 | 5.9 | 0.4 | 1.0 | 0.0 |
| 993.8 | Ag | 35.5 | 0.0 | 35.3 | 0.0 | 1.5 | 1.4 |
| 1011.4 | Ag | 0.4 | 0.3 | 0.8 | 0.0 | 0.1 | 0.5 |
| 1017.1 | Ag | 1.8 | 3.8 | 15.2 | 1.1 | 0.1 | 0.3 |

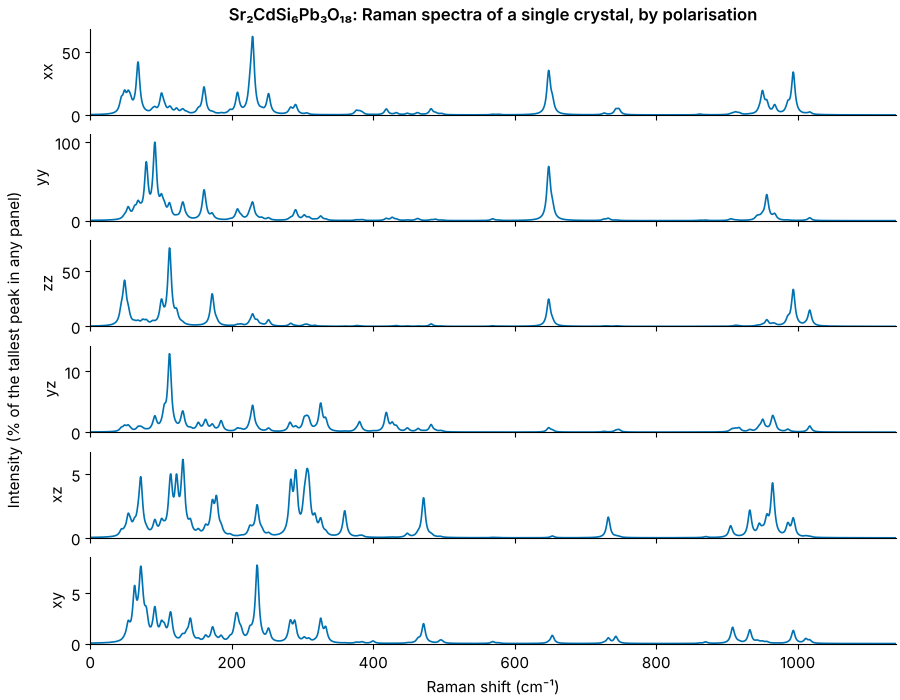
The Raman spectra of a single crystal of ordering F1-1 (P-1) at 532 nm and 300 K, with resonance left out. Each panel's two letters are the Cartesian axes along which the incoming and the scattered light are polarised, and each has its own scale. Lines are drawn 6 cm⁻¹ wide.

## Ordering F1-7 (P1)

It stands for 31% of the polymorph at 300 K. Its modes are its own, so what follows isn't averaged with other orderings.

The modes are from r²SCAN+rVV10, and the response to a field from r²SCAN, in our DFT code.

A single crystal shows a mode's Raman tensor entry by entry. With the laser polarised along i and the analyser along j, a line's area goes as the square of the entry ij, summed over a degenerate mode's partners, times (ν₀ − ν)⁴ (n + 1)/ν, as in a powder. The tensors are those calculated for the Raman spectrum, in the Cartesian axes of the relaxed cell, and are printed in its log.

The largest area is that of the mode at 646 cm⁻¹ (A) in the geometry yy, where the squared entry is 5.7822 Å⁴/amu. With that as 100, at 532 nm and 300 K, the areas are:

| cm⁻¹ | Symmetry | xx | yy | zz | yz | xz | xy |
| --- | --- | --- | --- | --- | --- | --- | --- |
| 42.8 | A | 1.2 | 2.2 | 12.6 | 0.2 | 2.3 | 0.8 |
| 43.7 | A | 13.4 | 0.9 | 7.0 | 0.0 | 0.1 | 0.0 |
| 46.8 | A | 35.9 | 26.9 | 89.9 | 0.7 | 3.0 | 0.4 |
| 51.2 | A | 5.2 | 0.0 | 5.7 | 0.9 | 0.7 | 0.0 |
| 51.5 | A | 3.3 | 2.3 | 0.0 | 1.1 | 2.4 | 0.0 |
| 56.9 | A | 2.8 | 3.5 | 0.2 | 0.2 | 0.2 | 5.1 |
| 59.5 | A | 3.6 | 26.2 | 3.2 | 0.5 | 0.1 | 7.6 |
| 60.5 | A | 5.4 | 2.7 | 3.2 | 0.1 | 1.0 | 1.0 |
| 63.8 | A | 20.3 | 0.7 | 0.0 | 0.4 | 0.0 | 0.5 |
| 64.8 | A | 0.5 | 1.6 | 2.7 | 0.0 | 0.1 | 0.5 |
| 67.7 | A | 0.1 | 12.5 | 7.2 | 0.0 | 0.0 | 0.9 |
| 71.8 | A | 1.8 | 12.1 | 7.4 | 0.6 | 8.5 | 6.4 |
| 73.3 | A | 1.0 | 4.0 | 4.9 | 0.8 | 0.2 | 5.5 |
| 78.1 | A | 2.6 | 92.9 | 0.1 | 1.2 | 0.0 | 0.9 |
| 79.3 | A | 10.6 | 19.1 | 17.6 | 0.6 | 0.1 | 8.6 |
| 82.4 | A | 0.0 | 1.8 | 4.5 | 0.1 | 0.6 | 0.0 |
| 83.5 | A | 0.5 | 6.7 | 0.0 | 0.8 | 0.6 | 0.1 |
| 87.2 | A | 3.7 | 2.2 | 0.0 | 0.0 | 0.1 | 3.2 |
| 90.9 | A | 17.7 | 48.9 | 0.5 | 2.8 | 0.2 | 0.7 |
| 92.8 | A | 1.9 | 90.8 | 3.3 | 0.1 | 0.3 | 0.0 |
| 97.1 | A | 10.3 | 53.5 | 25.8 | 5.3 | 1.7 | 0.1 |
| 99.4 | A | 4.0 | 3.9 | 0.4 | 0.1 | 0.3 | 0.2 |
| 104.1 | A | 3.6 | 6.9 | 2.5 | 0.9 | 0.0 | 0.0 |
| 106.4 | A | 17.0 | 38.9 | 82.9 | 6.1 | 1.4 | 0.1 |
| 108.5 | A | 2.7 | 27.9 | 20.1 | 1.2 | 3.3 | 6.2 |
| 112.8 | A | 8.6 | 0.4 | 0.2 | 1.2 | 0.1 | 0.3 |
| 113.4 | A | 0.7 | 1.8 | 0.7 | 6.0 | 9.0 | 0.1 |
| 117.2 | A | 0.9 | 8.7 | 11.0 | 4.6 | 0.0 | 1.0 |
| 120.0 | A | 23.1 | 0.0 | 0.5 | 5.2 | 1.2 | 0.3 |
| 121.8 | A | 8.1 | 15.3 | 17.8 | 0.6 | 14.6 | 0.2 |
| 125.0 | A | 9.8 | 0.0 | 4.9 | 0.2 | 0.3 | 0.1 |
| 128.9 | A | 1.6 | 29.3 | 0.0 | 2.2 | 3.1 | 0.6 |
| 132.5 | A | 0.5 | 0.4 | 6.0 | 0.6 | 0.0 | 0.2 |
| 136.3 | A | 14.4 | 2.4 | 0.5 | 0.0 | 2.7 | 1.6 |
| 136.8 | A | 1.0 | 4.8 | 11.9 | 3.3 | 1.3 | 0.5 |
| 139.9 | A | 0.0 | 0.0 | 1.3 | 0.8 | 0.0 | 0.1 |
| 140.3 | A | 1.8 | 0.1 | 6.1 | 0.2 | 0.7 | 1.8 |
| 144.5 | A | 1.9 | 2.0 | 0.0 | 0.0 | 0.0 | 0.3 |
| 145.4 | A | 0.1 | 0.0 | 0.7 | 0.5 | 0.2 | 0.2 |
| 151.1 | A | 5.8 | 4.8 | 2.8 | 0.3 | 0.0 | 1.3 |
| 155.4 | A | 33.5 | 33.6 | 0.5 | 0.9 | 0.3 | 0.9 |
| 157.2 | A | 4.5 | 14.8 | 12.2 | 0.1 | 0.1 | 0.1 |
| 164.8 | A | 2.8 | 25.5 | 0.1 | 0.0 | 0.9 | 5.7 |
| 167.4 | A | 0.2 | 0.5 | 6.8 | 2.2 | 1.2 | 0.3 |
| 168.4 | A | 0.0 | 0.5 | 0.2 | 0.3 | 0.2 | 1.9 |
| 173.2 | A | 0.0 | 6.9 | 28.2 | 1.4 | 1.4 | 0.3 |
| 175.1 | A | 6.8 | 0.0 | 1.6 | 0.6 | 4.2 | 0.2 |
| 177.4 | A | 0.0 | 1.0 | 1.5 | 0.5 | 2.6 | 2.8 |
| 182.3 | A | 0.2 | 4.9 | 5.0 | 0.3 | 0.4 | 0.2 |
| 187.4 | A | 0.1 | 0.7 | 1.4 | 0.3 | 0.1 | 0.0 |
| 188.9 | A | 0.2 | 0.0 | 0.2 | 0.5 | 1.1 | 0.0 |
| 189.8 | A | 30.3 | 0.0 | 0.5 | 0.0 | 2.9 | 0.4 |
| 193.1 | A | 0.5 | 0.0 | 0.1 | 0.1 | 0.5 | 0.3 |
| 198.3 | A | 1.2 | 6.2 | 1.4 | 0.1 | 1.0 | 4.7 |
| 202.3 | A | 4.8 | 0.1 | 0.3 | 0.2 | 2.9 | 0.0 |
| 205.2 | A | 0.4 | 7.5 | 0.1 | 0.0 | 0.2 | 2.4 |
| 208.5 | A | 3.5 | 0.8 | 0.3 | 0.1 | 1.4 | 2.7 |
| 209.3 | A | 0.3 | 0.8 | 0.1 | 1.1 | 1.3 | 5.3 |
| 213.6 | A | 64.6 | 1.8 | 0.1 | 0.2 | 6.1 | 2.3 |
| 214.8 | A | 5.8 | 1.2 | 1.3 | 0.6 | 0.0 | 1.5 |
| 222.3 | A | 32.0 | 1.8 | 4.3 | 0.0 | 0.8 | 0.8 |
| 225.0 | A | 13.4 | 1.4 | 3.8 | 1.1 | 3.6 | 0.2 |
| 230.0 | A | 1.3 | 4.2 | 0.3 | 1.1 | 0.7 | 0.0 |
| 235.0 | A | 33.5 | 28.3 | 13.1 | 9.6 | 0.1 | 0.1 |
| 238.2 | A | 13.1 | 6.1 | 0.5 | 1.4 | 1.7 | 6.2 |
| 244.8 | A | 0.7 | 4.4 | 2.4 | 0.0 | 0.0 | 1.3 |
| 248.2 | A | 16.0 | 2.2 | 4.8 | 1.4 | 0.0 | 0.7 |
| 252.5 | A | 1.2 | 2.5 | 3.7 | 0.0 | 0.0 | 0.2 |
| 266.2 | A | 2.3 | 2.8 | 0.7 | 0.1 | 1.6 | 0.0 |
| 277.4 | A | 0.0 | 0.2 | 0.3 | 0.4 | 0.1 | 0.3 |
| 278.1 | A | 0.0 | 0.0 | 0.2 | 0.3 | 2.1 | 1.3 |
| 279.5 | A | 0.6 | 0.4 | 0.2 | 1.1 | 1.7 | 0.1 |
| 282.5 | A | 1.3 | 3.4 | 1.1 | 1.2 | 1.8 | 0.5 |
| 287.3 | A | 0.3 | 0.1 | 0.4 | 0.0 | 2.4 | 5.0 |
| 290.2 | A | 1.1 | 22.0 | 0.6 | 1.0 | 0.1 | 1.7 |
| 290.5 | A | 13.0 | 10.8 | 0.9 | 0.7 | 9.4 | 1.3 |
| 295.7 | A | 6.1 | 1.7 | 1.2 | 0.9 | 0.9 | 0.1 |
| 297.7 | A | 0.1 | 4.0 | 0.0 | 3.3 | 1.3 | 0.8 |
| 299.8 | A | 0.4 | 7.6 | 0.3 | 1.8 | 0.5 | 0.4 |
| 301.9 | A | 0.7 | 2.4 | 0.4 | 2.1 | 3.1 | 0.1 |
| 305.8 | A | 1.1 | 1.2 | 0.2 | 1.2 | 3.0 | 3.2 |
| 309.4 | A | 1.4 | 6.7 | 1.8 | 2.9 | 2.6 | 0.0 |
| 313.8 | A | 0.1 | 1.2 | 0.3 | 0.0 | 0.1 | 0.2 |
| 320.1 | A | 0.0 | 0.7 | 0.4 | 0.0 | 0.0 | 0.0 |
| 322.5 | A | 0.0 | 0.0 | 0.1 | 0.1 | 0.1 | 0.0 |
| 327.0 | A | 0.0 | 2.1 | 0.0 | 1.0 | 1.5 | 0.5 |
| 328.1 | A | 2.0 | 1.6 | 0.2 | 2.1 | 4.4 | 0.2 |
| 332.5 | A | 0.3 | 4.2 | 0.0 | 6.7 | 1.9 | 2.3 |
| 345.4 | A | 0.0 | 0.9 | 0.1 | 0.1 | 0.4 | 0.1 |
| 357.2 | A | 0.1 | 0.3 | 0.0 | 0.2 | 0.7 | 0.0 |
| 361.5 | A | 0.0 | 0.2 | 0.1 | 0.0 | 3.4 | 0.0 |
| 369.7 | A | 2.2 | 1.7 | 0.7 | 0.0 | 0.0 | 0.1 |
| 371.4 | A | 0.1 | 0.2 | 0.1 | 0.6 | 0.0 | 0.0 |
| 374.8 | A | 3.5 | 0.5 | 0.7 | 1.1 | 0.0 | 0.1 |
| 377.8 | A | 0.2 | 0.0 | 0.1 | 0.8 | 0.1 | 0.0 |
| 381.8 | A | 1.5 | 0.6 | 2.1 | 2.8 | 0.0 | 0.7 |
| 383.0 | A | 4.0 | 3.0 | 1.2 | 0.1 | 0.0 | 0.0 |
| 397.4 | A | 0.0 | 1.1 | 0.0 | 0.1 | 0.0 | 0.1 |
| 399.4 | A | 0.3 | 0.3 | 0.1 | 0.5 | 0.0 | 0.2 |
| 403.6 | A | 0.6 | 0.0 | 0.1 | 0.2 | 0.0 | 0.0 |
| 417.3 | A | 13.5 | 11.1 | 1.4 | 5.9 | 0.0 | 0.0 |
| 425.3 | A | 0.4 | 7.6 | 0.0 | 1.7 | 0.1 | 0.0 |
| 432.5 | A | 1.0 | 2.3 | 0.4 | 1.4 | 0.0 | 0.0 |
| 443.9 | A | 0.0 | 0.4 | 0.0 | 0.1 | 0.0 | 0.0 |
| 446.7 | A | 0.4 | 0.6 | 0.0 | 0.1 | 0.1 | 0.0 |
| 447.3 | A | 0.1 | 0.0 | 0.1 | 0.1 | 0.0 | 0.0 |
| 448.8 | A | 0.4 | 1.2 | 0.9 | 0.1 | 0.3 | 0.1 |
| 449.8 | A | 2.4 | 0.4 | 1.2 | 0.1 | 0.3 | 0.1 |
| 451.2 | A | 0.1 | 0.0 | 0.3 | 0.0 | 0.0 | 0.1 |
| 455.1 | A | 0.5 | 0.3 | 0.0 | 0.0 | 0.0 | 0.0 |
| 456.1 | A | 0.1 | 0.0 | 0.0 | 0.0 | 0.3 | 0.0 |
| 459.9 | A | 2.9 | 1.0 | 0.2 | 0.0 | 0.0 | 0.0 |
| 462.5 | A | 1.3 | 1.9 | 3.1 | 2.4 | 0.0 | 0.0 |
| 462.8 | A | 2.0 | 0.1 | 0.3 | 0.1 | 0.1 | 0.1 |
| 470.8 | A | 0.0 | 0.0 | 0.0 | 0.1 | 0.6 | 0.4 |
| 473.5 | A | 0.4 | 0.0 | 0.0 | 0.1 | 3.9 | 2.4 |
| 479.4 | A | 1.8 | 0.3 | 0.9 | 0.3 | 0.0 | 0.0 |
| 481.1 | A | 4.4 | 1.8 | 0.2 | 0.6 | 0.0 | 0.0 |
| 482.2 | A | 1.4 | 0.0 | 1.1 | 1.1 | 0.1 | 0.0 |
| 484.0 | A | 0.0 | 0.0 | 0.3 | 0.1 | 0.3 | 0.0 |
| 487.1 | A | 3.1 | 4.6 | 0.3 | 0.1 | 0.0 | 0.0 |
| 491.1 | A | 0.1 | 0.3 | 0.0 | 0.0 | 0.0 | 0.0 |
| 494.8 | A | 0.2 | 1.0 | 0.4 | 0.5 | 0.0 | 0.5 |
| 499.6 | A | 0.5 | 1.2 | 0.0 | 0.1 | 0.0 | 0.1 |
| 502.0 | A | 0.5 | 0.0 | 0.0 | 0.1 | 0.0 | 0.0 |
| 563.1 | A | 0.1 | 0.1 | 0.1 | 0.1 | 0.0 | 0.0 |
| 567.4 | A | 0.0 | 0.8 | 0.1 | 0.0 | 0.0 | 0.0 |
| 569.0 | A | 1.1 | 3.8 | 1.9 | 0.0 | 0.0 | 0.1 |
| 576.5 | A | 0.4 | 0.8 | 0.0 | 0.0 | 0.0 | 0.0 |
| 646.1 | A | 49.4 | 100.0 | 32.5 | 0.4 | 0.0 | 0.0 |
| 651.0 | A | 28.5 | 56.2 | 17.3 | 0.2 | 0.2 | 0.5 |
| 654.9 | A | 2.8 | 3.2 | 0.7 | 0.0 | 0.0 | 0.2 |
| 660.3 | A | 5.1 | 7.1 | 2.5 | 0.0 | 0.0 | 0.0 |
| 686.6 | A | 0.1 | 0.0 | 0.0 | 0.3 | 0.1 | 0.2 |
| 695.6 | A | 0.5 | 0.0 | 0.0 | 0.1 | 0.0 | 0.0 |
| 725.6 | A | 1.6 | 6.9 | 0.0 | 0.3 | 0.3 | 0.3 |
| 727.1 | A | 0.1 | 0.4 | 0.0 | 0.0 | 0.1 | 0.0 |
| 732.8 | A | 1.3 | 2.6 | 0.7 | 0.1 | 3.1 | 0.5 |
| 741.2 | A | 9.0 | 0.7 | 0.7 | 0.1 | 0.2 | 1.3 |
| 742.1 | A | 2.6 | 0.7 | 0.1 | 0.0 | 0.1 | 0.3 |
| 747.6 | A | 3.1 | 0.1 | 0.0 | 0.1 | 0.4 | 0.0 |
| 853.1 | A | 0.3 | 0.0 | 0.1 | 0.0 | 0.0 | 0.0 |
| 855.2 | A | 1.2 | 1.1 | 0.1 | 0.0 | 0.0 | 0.1 |
| 869.0 | A | 0.1 | 0.0 | 0.0 | 0.0 | 0.1 | 0.0 |
| 871.3 | A | 0.4 | 0.6 | 0.0 | 0.0 | 0.4 | 0.1 |
| 900.5 | A | 0.0 | 0.0 | 0.0 | 0.3 | 1.4 | 0.2 |
| 901.9 | A | 1.4 | 1.0 | 0.3 | 0.3 | 0.1 | 0.1 |
| 903.8 | A | 5.4 | 10.1 | 0.3 | 0.1 | 0.2 | 1.0 |
| 908.3 | A | 0.0 | 0.1 | 0.0 | 0.0 | 0.9 | 0.8 |
| 911.0 | A | 13.8 | 1.3 | 1.7 | 0.1 | 1.6 | 1.8 |
| 913.5 | A | 5.0 | 0.1 | 0.3 | 1.4 | 3.5 | 1.3 |
| 919.9 | A | 4.1 | 3.2 | 0.8 | 1.5 | 0.0 | 0.7 |
| 924.1 | A | 2.5 | 0.1 | 0.2 | 0.1 | 3.7 | 0.1 |
| 927.4 | A | 0.1 | 1.4 | 0.2 | 0.5 | 6.2 | 0.0 |
| 932.4 | A | 0.4 | 0.0 | 0.3 | 0.4 | 1.3 | 1.1 |
| 933.5 | A | 0.9 | 0.1 | 0.0 | 0.2 | 0.2 | 0.7 |
| 934.7 | A | 3.1 | 2.0 | 0.8 | 0.5 | 0.0 | 0.0 |
| 938.7 | A | 0.8 | 0.8 | 0.2 | 0.0 | 0.2 | 1.6 |
| 943.9 | A | 4.2 | 0.1 | 0.3 | 0.6 | 0.1 | 1.7 |
| 944.9 | A | 8.3 | 1.0 | 0.3 | 0.2 | 0.0 | 0.1 |
| 947.6 | A | 2.8 | 15.2 | 1.6 | 0.0 | 2.1 | 0.1 |
| 951.4 | A | 8.5 | 11.1 | 0.6 | 0.0 | 0.0 | 0.1 |
| 951.5 | A | 27.3 | 38.2 | 6.2 | 0.2 | 0.1 | 0.0 |
| 953.0 | A | 7.4 | 3.6 | 0.2 | 3.2 | 0.9 | 1.2 |
| 955.2 | A | 4.7 | 20.5 | 5.9 | 0.0 | 4.0 | 0.0 |
| 956.4 | A | 1.7 | 0.5 | 0.8 | 0.0 | 0.8 | 0.3 |
| 964.6 | A | 0.2 | 0.5 | 1.8 | 1.6 | 3.1 | 0.0 |
| 968.7 | A | 3.3 | 0.1 | 0.1 | 0.8 | 0.3 | 0.3 |
| 975.3 | A | 6.2 | 0.0 | 0.5 | 0.1 | 0.3 | 0.0 |
| 983.5 | A | 2.3 | 0.7 | 4.0 | 1.3 | 0.5 | 0.3 |
| 990.3 | A | 1.2 | 0.0 | 2.5 | 0.6 | 0.1 | 0.2 |
| 997.7 | A | 49.9 | 6.3 | 76.4 | 0.1 | 0.1 | 2.0 |
| 1003.7 | A | 0.2 | 3.4 | 3.1 | 0.0 | 0.0 | 0.4 |
| 1005.2 | A | 32.2 | 0.0 | 36.6 | 0.7 | 0.5 | 0.3 |
| 1011.7 | A | 5.3 | 1.7 | 12.3 | 0.0 | 0.3 | 0.8 |
| 1021.7 | A | 2.2 | 1.2 | 0.5 | 0.0 | 0.1 | 0.2 |
| 1061.9 | A | 0.4 | 0.7 | 2.1 | 0.1 | 0.0 | 0.0 |

The polar modes' values are for transverse waves, and a geometry that makes a longitudinal or an oblique wave would shift them.

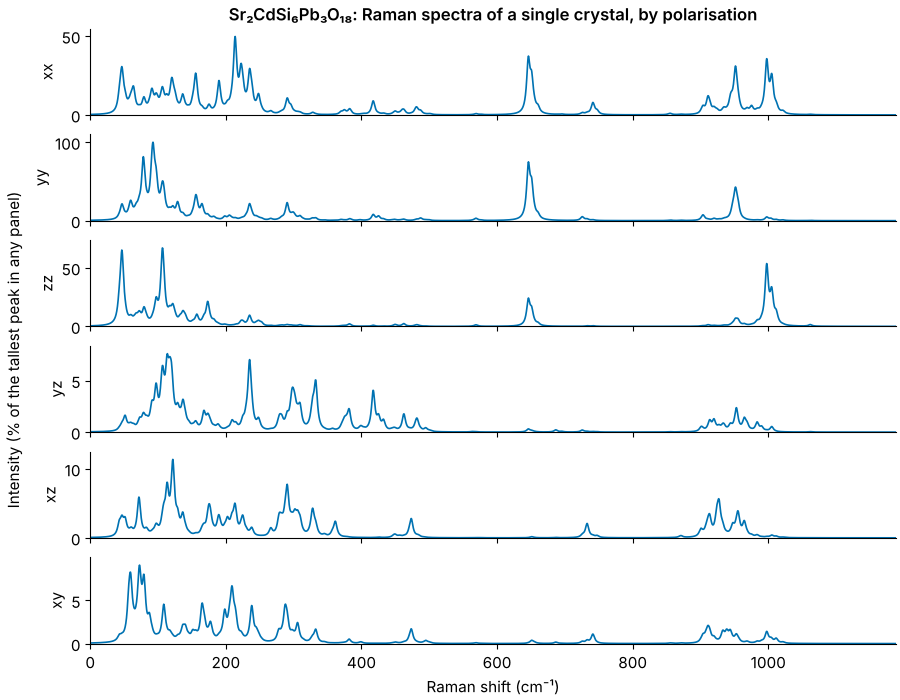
The Raman spectra of a single crystal of ordering F1-7 (P1) at 532 nm and 300 K, with resonance left out. Each panel's two letters are the Cartesian axes along which the incoming and the scattered light are polarised, and each has its own scale. Lines are drawn 6 cm⁻¹ wide.

## Ordering F1-13 (P-1)

It stands for 11% of the polymorph at 300 K. Its modes are its own, so what follows isn't averaged with other orderings.

The modes are from r²SCAN+rVV10, and the response to a field from r²SCAN, in our DFT code.

A single crystal shows a mode's Raman tensor entry by entry. With the laser polarised along i and the analyser along j, a line's area goes as the square of the entry ij, summed over a degenerate mode's partners, times (ν₀ − ν)⁴ (n + 1)/ν, as in a powder. The tensors are those calculated for the Raman spectrum, in the Cartesian axes of the relaxed cell, and are printed in its log.

The largest area is that of the mode at 102 cm⁻¹ (Ag) in the geometry yy, where the squared entry is 0.5373 Å⁴/amu. With that as 100, at 532 nm and 300 K, the areas are:

| cm⁻¹ | Symmetry | xx | yy | zz | yz | xz | xy |
| --- | --- | --- | --- | --- | --- | --- | --- |
| 43.2 | Ag | 11.1 | 11.1 | 12.9 | 0.1 | 2.1 | 1.1 |
| 45.0 | Ag | 12.6 | 21.1 | 41.6 | 0.6 | 3.8 | 1.2 |
| 50.6 | Ag | 0.0 | 0.0 | 1.2 | 1.2 | 1.0 | 1.3 |
| 54.5 | Ag | 0.4 | 0.0 | 2.3 | 0.0 | 0.4 | 0.0 |
| 59.4 | Ag | 3.5 | 15.2 | 0.5 | 1.0 | 1.8 | 8.3 |
| 65.3 | Ag | 3.9 | 0.0 | 3.0 | 0.2 | 1.2 | 3.8 |
| 73.3 | Ag | 0.7 | 4.5 | 19.9 | 1.0 | 2.1 | 8.3 |
| 76.7 | Ag | 0.1 | 60.2 | 3.3 | 1.4 | 0.0 | 2.6 |
| 85.5 | Ag | 2.7 | 5.7 | 10.3 | 1.4 | 0.1 | 0.7 |
| 92.0 | Ag | 7.1 | 47.2 | 0.7 | 1.0 | 0.2 | 0.1 |
| 92.9 | Ag | 7.9 | 17.1 | 2.0 | 1.3 | 1.0 | 0.3 |
| 97.9 | Ag | 0.4 | 14.5 | 8.3 | 0.5 | 0.4 | 0.0 |
| 102.4 | Ag | 32.4 | 100.0 | 77.0 | 4.3 | 2.9 | 2.4 |
| 109.6 | Ag | 1.3 | 4.7 | 5.3 | 1.3 | 0.3 | 0.3 |
| 115.6 | Ag | 0.1 | 3.1 | 0.1 | 0.0 | 2.6 | 0.4 |
| 121.7 | Ag | 22.0 | 22.9 | 2.9 | 0.1 | 15.0 | 0.5 |
| 125.8 | Ag | 23.1 | 10.6 | 8.4 | 9.8 | 3.8 | 0.2 |
| 129.3 | Ag | 4.3 | 15.8 | 4.5 | 2.4 | 0.0 | 0.1 |
| 137.7 | Ag | 8.0 | 2.5 | 0.8 | 0.0 | 0.0 | 3.3 |
| 142.8 | Ag | 7.8 | 12.7 | 1.0 | 2.2 | 0.5 | 0.4 |
| 145.2 | Ag | 0.6 | 5.2 | 0.0 | 0.3 | 0.3 | 0.6 |
| 151.5 | Ag | 16.4 | 7.9 | 0.0 | 0.2 | 0.1 | 0.5 |
| 156.4 | Ag | 21.2 | 8.8 | 14.6 | 0.1 | 0.1 | 0.1 |
| 171.5 | Ag | 0.9 | 10.1 | 14.2 | 2.0 | 0.0 | 1.9 |
| 173.7 | Ag | 0.5 | 1.1 | 6.8 | 0.4 | 0.3 | 10.5 |
| 179.4 | Ag | 6.2 | 2.3 | 6.1 | 0.3 | 0.1 | 0.1 |
| 191.6 | Ag | 19.5 | 0.1 | 2.4 | 0.0 | 7.9 | 0.0 |
| 199.7 | Ag | 4.6 | 6.3 | 2.5 | 0.0 | 1.9 | 1.0 |
| 204.6 | Ag | 36.2 | 0.0 | 2.9 | 0.9 | 1.3 | 6.6 |
| 207.0 | Ag | 17.6 | 0.4 | 0.2 | 0.3 | 0.4 | 4.0 |
| 209.4 | Ag | 21.7 | 0.6 | 0.4 | 0.2 | 0.3 | 2.9 |
| 215.3 | Ag | 9.1 | 0.2 | 0.4 | 0.2 | 2.0 | 0.4 |
| 225.4 | Ag | 14.3 | 5.0 | 5.3 | 0.9 | 9.5 | 1.0 |
| 231.6 | Ag | 0.8 | 0.8 | 0.3 | 0.1 | 3.6 | 0.7 |
| 244.8 | Ag | 16.0 | 14.6 | 4.9 | 2.6 | 0.2 | 0.8 |
| 245.6 | Ag | 0.7 | 2.2 | 0.1 | 10.6 | 0.4 | 0.2 |
| 279.4 | Ag | 0.6 | 1.7 | 2.5 | 0.4 | 5.7 | 2.5 |
| 282.6 | Ag | 3.2 | 3.4 | 0.2 | 0.3 | 0.5 | 1.5 |
| 286.5 | Ag | 2.6 | 0.4 | 0.6 | 0.0 | 1.6 | 1.1 |
| 291.3 | Ag | 11.3 | 20.2 | 0.7 | 1.0 | 3.2 | 1.7 |
| 298.0 | Ag | 0.2 | 18.9 | 0.3 | 5.7 | 2.4 | 1.8 |
| 301.3 | Ag | 0.1 | 1.0 | 0.2 | 1.0 | 0.8 | 1.5 |
| 308.1 | Ag | 2.6 | 0.0 | 0.1 | 1.3 | 3.9 | 1.9 |
| 323.0 | Ag | 1.5 | 5.4 | 0.0 | 2.8 | 0.5 | 0.3 |
| 329.8 | Ag | 0.4 | 0.1 | 0.2 | 0.0 | 3.1 | 0.0 |
| 337.2 | Ag | 0.4 | 0.4 | 0.0 | 1.4 | 1.2 | 0.3 |
| 361.8 | Ag | 0.0 | 0.0 | 0.1 | 0.1 | 2.5 | 0.0 |
| 374.2 | Ag | 1.9 | 0.0 | 0.9 | 2.7 | 0.0 | 0.1 |
| 380.2 | Ag | 1.6 | 1.2 | 1.2 | 2.4 | 0.0 | 0.3 |
| 381.2 | Ag | 0.1 | 0.0 | 0.0 | 0.1 | 0.0 | 0.1 |
| 397.5 | Ag | 0.1 | 0.0 | 0.0 | 0.5 | 0.0 | 0.0 |
| 415.4 | Ag | 7.4 | 14.7 | 1.3 | 3.4 | 0.1 | 0.0 |
| 422.7 | Ag | 0.7 | 6.1 | 0.4 | 1.2 | 0.2 | 0.1 |
| 433.2 | Ag | 0.1 | 0.9 | 0.0 | 0.5 | 0.0 | 0.0 |
| 448.6 | Ag | 0.0 | 0.0 | 0.2 | 0.0 | 0.0 | 0.1 |
| 450.8 | Ag | 2.6 | 0.9 | 2.0 | 0.0 | 0.1 | 0.2 |
| 459.2 | Ag | 7.9 | 0.5 | 2.3 | 0.3 | 0.1 | 0.0 |
| 460.9 | Ag | 0.7 | 1.1 | 2.8 | 2.0 | 0.1 | 0.0 |
| 474.5 | Ag | 0.0 | 0.0 | 0.2 | 0.1 | 2.0 | 1.0 |
| 478.9 | Ag | 4.0 | 0.5 | 0.2 | 0.7 | 0.0 | 0.1 |
| 483.0 | Ag | 0.0 | 0.5 | 0.1 | 0.6 | 0.1 | 0.2 |
| 487.0 | Ag | 2.0 | 3.1 | 0.0 | 0.0 | 0.0 | 0.0 |
| 495.3 | Ag | 0.0 | 1.7 | 0.1 | 0.7 | 0.0 | 0.2 |
| 502.0 | Ag | 0.0 | 0.6 | 0.0 | 0.0 | 0.0 | 0.0 |
| 568.6 | Ag | 0.6 | 2.9 | 1.2 | 0.2 | 0.0 | 0.0 |
| 576.3 | Ag | 0.0 | 0.8 | 0.0 | 0.1 | 0.0 | 0.0 |
| 647.2 | Ag | 39.4 | 82.4 | 23.2 | 0.0 | 0.0 | 0.1 |
| 654.4 | Ag | 14.7 | 27.5 | 7.7 | 0.0 | 0.1 | 0.0 |
| 725.1 | Ag | 0.6 | 7.1 | 0.2 | 0.3 | 0.3 | 0.2 |
| 733.1 | Ag | 2.1 | 0.5 | 0.5 | 0.3 | 2.2 | 0.1 |
| 739.9 | Ag | 8.3 | 1.2 | 0.4 | 0.1 | 0.3 | 1.2 |
| 748.2 | Ag | 0.5 | 0.0 | 0.0 | 0.0 | 0.4 | 0.0 |
| 848.4 | Ag | 0.9 | 0.2 | 0.1 | 0.0 | 0.0 | 0.0 |
| 871.6 | Ag | 0.6 | 0.1 | 0.0 | 0.1 | 0.7 | 0.0 |
| 900.5 | Ag | 6.6 | 13.7 | 0.5 | 0.4 | 0.1 | 0.0 |
| 909.8 | Ag | 1.7 | 3.5 | 0.2 | 0.1 | 1.3 | 0.3 |
| 911.3 | Ag | 23.0 | 2.0 | 2.1 | 0.0 | 0.2 | 0.1 |
| 915.5 | Ag | 8.4 | 6.0 | 0.4 | 4.9 | 2.9 | 4.2 |
| 927.9 | Ag | 3.1 | 1.8 | 0.6 | 0.1 | 9.5 | 0.1 |
| 929.1 | Ag | 0.0 | 0.6 | 0.6 | 0.1 | 5.8 | 0.1 |
| 940.6 | Ag | 0.1 | 5.2 | 0.5 | 1.5 | 4.0 | 2.5 |
| 944.9 | Ag | 25.5 | 0.9 | 0.6 | 2.1 | 3.2 | 0.4 |
| 948.7 | Ag | 17.1 | 40.7 | 9.8 | 0.3 | 0.2 | 0.1 |
| 953.2 | Ag | 0.1 | 0.3 | 1.3 | 0.0 | 1.1 | 0.1 |
| 955.7 | Ag | 15.2 | 0.1 | 0.0 | 0.6 | 1.2 | 0.6 |
| 970.0 | Ag | 0.1 | 1.3 | 0.0 | 1.6 | 0.0 | 0.6 |
| 994.3 | Ag | 26.4 | 7.2 | 48.3 | 0.2 | 0.8 | 2.0 |
| 1000.8 | Ag | 7.2 | 3.9 | 17.3 | 1.6 | 0.0 | 0.2 |
| 1007.3 | Ag | 15.4 | 1.5 | 30.6 | 2.0 | 0.1 | 0.0 |
| 1032.3 | Ag | 12.8 | 0.0 | 9.7 | 0.9 | 0.0 | 0.0 |

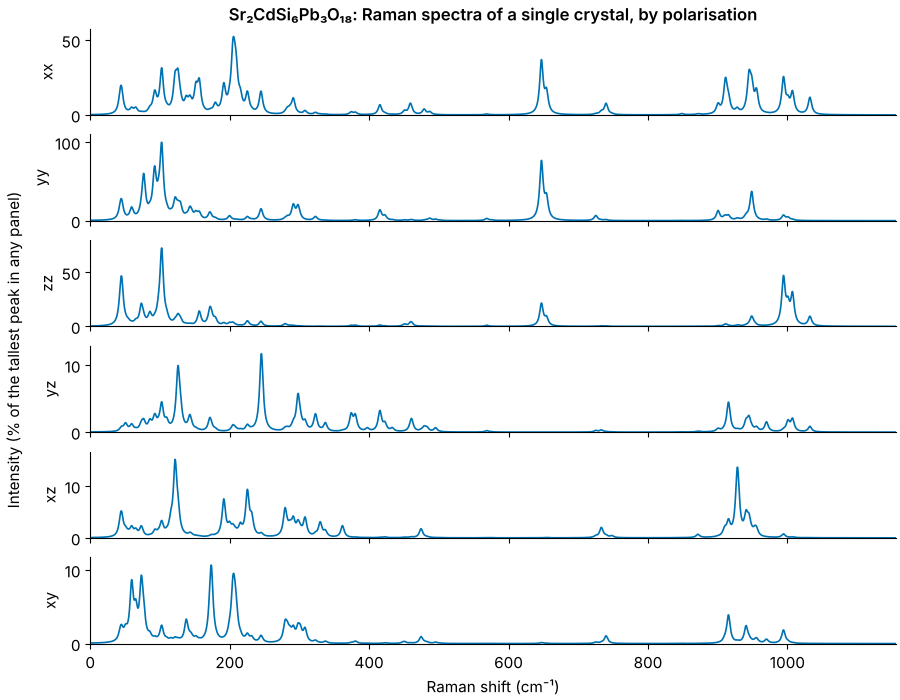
The Raman spectra of a single crystal of ordering F1-13 (P-1) at 532 nm and 300 K, with resonance left out. Each panel's two letters are the Cartesian axes along which the incoming and the scattered light are polarised, and each has its own scale. Lines are drawn 6 cm⁻¹ wide.
